# Infrared spectrum and reflectivity: LiAgH2O2, polymorph S2

The nominal charges in LiAgH2O2 are Li +1, Ag +1, H +1 and O -2.

## The lines

A vibration absorbs infrared light if it moves charge. Its dipole p is the sum over the atoms of the Born charge times the mass-weighted eigenvector over the root of the mass. The modes are from r²SCAN+rVV10 and the Born charges from r²SCAN, both in our DFT code. A line's strength, averaged over directions, is 974.88 |p|² in km/mol of cells, with p in e/√amu. For the strongest, at 3387 cm⁻¹ (Au), that is 974.88 × 4.11081 = 4007.6 km/mol, or 1001.9 for each of the cell's 4 formula units.

| cm⁻¹ | µm | Symmetry | Strength (km/mol per formula unit) | Share of all (%) | Share along x, y, z (%) | Kinetic energy and motion |
| --- | --- | --- | --- | --- | --- | --- |
| 52.5 | 190.5 | Au (∥ b) | 0.104 | 0.0 | 0 100 0 | Ag 94% |
| 78.4 | 127.5 | Au (∥ b) | 0.0890 | 0.0 | 0 100 0 | Ag 79%, O 19% |
| 113.2 | 88.4 | Bu (⊥ b) | 14.4 | 0.4 | 1 0 99 | O 54%, Ag 27%, Li 16%; shifts OH groups |
| 119.6 | 83.6 | Bu (⊥ b) | 0.788 | 0.0 | 1 0 99 | Ag 98% |
| 125.8 | 79.5 | Au (∥ b) | 15.8 | 0.5 | 0 100 0 | O 54%, Ag 29%; shifts OH groups |
| 141.9 | 70.5 | Bu (⊥ b) | 4.37 | 0.1 | 93 0 7 | O 85%; shifts OH groups |
| 192.1 | 52.1 | Au (∥ b) | 8.10 | 0.2 | 0 100 0 | O 78%; shifts OH groups |
| 225.5 | 44.3 | Bu (⊥ b) | 16.3 | 0.5 | 25 0 75 | O 82%; shifts OH groups |
| 242.8 | 41.2 | Au (∥ b) | 0.0011 | 0.0 | 0 100 0 | O 72%, Li 21%; shifts OH groups |
| 317.3 | 31.5 | Au (∥ b) | 49.5 | 1.5 | 0 100 0 | O 89%; shifts OH groups |
| 340.3 | 29.4 | Bu (⊥ b) | 2.10 | 0.1 | 27 0 73 | O 84%; shifts OH groups |
| 388.6 | 25.7 | Au (∥ b) | 0.0245 | 0.0 | 0 100 0 | Li 49%, O 44% |
| 395.4 | 25.3 | Bu (⊥ b) | 28.6 | 0.9 | 37 0 63 | Li 48%, O 42% |
| 407.1 | 24.6 | Bu (⊥ b) | 37.0 | 1.1 | 6 0 94 | O 73%, Li 21%; shifts OH groups, stretching Ag–O |
| 422.1 | 23.7 | Au (∥ b) | 0.102 | 0.0 | 0 100 0 | O 84%; shifts OH groups, stretching Ag–O |
| 428.4 | 23.3 | Bu (⊥ b) | 28.3 | 0.9 | 0 0 100 | Li 66%, O 24% |
| 461.0 | 21.7 | Au (∥ b) | 192 | 5.9 | 0 100 0 | Li 71%, O 27% |
| 468.9 | 21.3 | Au (∥ b) | 2.20 | 0.1 | 0 100 0 | O 65%, Li 21%; shifts OH groups, stretching Ag–O |
| 478.7 | 20.9 | Bu (⊥ b) | 443 | 13.6 | 100 0 0 | O 57%, Li 33%; shifts OH groups, stretching Ag–O |
| 514.4 | 19.4 | Bu (⊥ b) | 230 | 7.0 | 11 0 89 | Li 73%, O 24% |
| 545.7 | 18.3 | Au (∥ b) | 33.8 | 1.0 | 0 100 0 | Li 74%, O 16% |
| 676.4 | 14.8 | Au (∥ b) | 93.9 | 2.9 | 0 100 0 | H 83%; turns OH groups |
| 711.2 | 14.1 | Bu (⊥ b) | 2.41 | 0.1 | 18 0 82 | H 88%; turns OH groups |
| 908.1 | 11.0 | Bu (⊥ b) | 79.8 | 2.4 | 35 0 65 | H 97%; turns OH groups |
| 919.8 | 10.9 | Bu (⊥ b) | 272 | 8.3 | 45 0 55 | H 94%; turns OH groups |
| 944.4 | 10.6 | Au (∥ b) | 0.0014 | 0.0 | 0 100 0 | H 94%; turns OH groups |
| 964.1 | 10.4 | Au (∥ b) | 0.310 | 0.0 | 0 100 0 | H 96%; turns OH groups |
| 1023.5 | 9.8 | Au (∥ b) | 89.1 | 2.7 | 0 100 0 | H 97%; turns OH groups |
| 1032.3 | 9.7 | Bu (⊥ b) | 121 | 3.7 | 100 0 0 | H 96%; turns OH groups |
| 3385.3 | 3.0 | Bu (⊥ b) | 52.0 | 1.6 | 76 0 24 | H 94%; stretches O–H |
| 3386.7 | 3.0 | Au (∥ b) | 1002 | 30.6 | 0 100 0 | H 94%; stretches O–H |
| 3636.4 | 2.7 | Bu (⊥ b) | 397 | 12.1 | 8 0 92 | H 94%; stretches O–H |
| 3639.7 | 2.7 | Au (∥ b) | 55.0 | 1.7 | 0 100 0 | H 94%; stretches O–H |

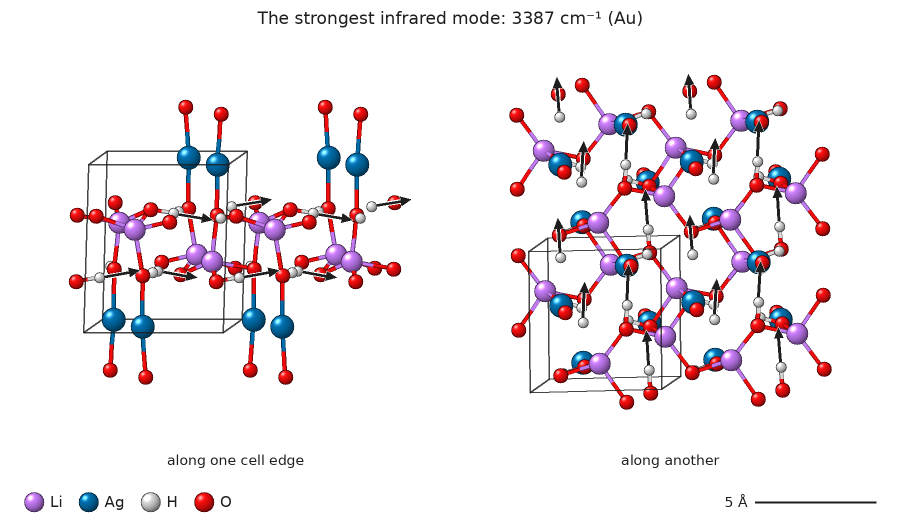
The strongest infrared mode of polymorph S2 of LiAgH2O2, at 3387 cm⁻¹ (Au). Its kinetic energy and motion: H 94%; stretches O–H. The arrows give the atoms' displacements, much enlarged and seen along two edges of the cell. Those under 15% of the largest are left out.

## The spectrum

A line's oscillator tensor is S(αβ) = 4π(e²/4πε₀) p(α) p(β)/V, with e²/4πε₀ = 14.400 eV Å and V = 220.66 Å³, times 521.47² to put it in cm⁻². With ε∞, from the permittivity's run, in the last row:

| cm⁻¹ | S xx | yy | zz | yz | xz | xy |
| --- | --- | --- | --- | --- | --- | --- |
| 52.5 | 0 | 95 | 0 | 0 | 0 | 0 |
| 78.4 | 0 | 81 | 0 | 0 | 0 | 0 |
| 113.2 | 155 | 0 | 12992 | 0 | -1420 | 0 |
| 119.6 | 7 | 0 | 714 | 0 | 68 | 0 |
| 125.8 | 0 | 14418 | 0 | 0 | 0 | 0 |
| 141.9 | 3736 | 0 | 260 | 0 | 986 | 0 |
| 192.1 | 0 | 7409 | 0 | 0 | 0 | 0 |
| 225.5 | 3802 | 0 | 11156 | 0 | 6512 | 0 |
| 242.8 | 0 | 1 | 0 | 0 | 0 | 0 |
| 317.3 | 0 | 45304 | 0 | 0 | 0 | 0 |
| 340.3 | 521 | 0 | 1403 | 0 | 855 | 0 |
| 388.6 | 0 | 22 | 0 | 0 | 0 | 0 |
| 395.4 | 9771 | 0 | 16422 | 0 | -12667 | 0 |
| 407.1 | 1978 | 0 | 31867 | 0 | -7940 | 0 |
| 422.1 | 0 | 93 | 0 | 0 | 0 | 0 |
| 428.4 | 33 | 0 | 25854 | 0 | 926 | 0 |
| 461.0 | 0 | 175932 | 0 | 0 | 0 | 0 |
| 468.9 | 0 | 2014 | 0 | 0 | 0 | 0 |
| 478.7 | 403920 | 0 | 1774 | 0 | 26767 | 0 |
| 514.4 | 24073 | 0 | 186670 | 0 | 67035 | 0 |
| 545.7 | 0 | 30888 | 0 | 0 | 0 | 0 |
| 676.4 | 0 | 85917 | 0 | 0 | 0 | 0 |
| 711.2 | 400 | 0 | 1804 | 0 | 849 | 0 |
| 908.1 | 25446 | 0 | 47613 | 0 | -34807 | 0 |
| 919.8 | 112719 | 0 | 136603 | 0 | 124088 | 0 |
| 944.4 | 0 | 1 | 0 | 0 | 0 | 0 |
| 964.1 | 0 | 283 | 0 | 0 | 0 | 0 |
| 1023.5 | 0 | 81543 | 0 | 0 | 0 | 0 |
| 1032.3 | 110325 | 0 | 0 | 0 | -93 | 0 |
| 3385.3 | 35914 | 0 | 11625 | 0 | -20433 | 0 |
| 3386.7 | 0 | 916681 | 0 | 0 | 0 | 0 |
| 3636.4 | 28845 | 0 | 334180 | 0 | -98181 | 0 |
| 3639.7 | 0 | 50362 | 0 | 0 | 0 | 0 |
| ε∞ | 3.575 | 4.387 | 4.111 | 0.000 | -0.144 | 0.000 |

Each line is a damped oscillator, which adds S/(ω₀² − ω² − iγω) to ε∞. A harmonic calculation gives no γ, so for drawing and tabulating the curves it is set to 3 cm⁻¹ plus 2% of ω₀, which is a setting and not a result. The peaks' heights rest on that, and their areas don't. With the complex index N = √ε, the reflectivity at normal incidence is |(N − 1)/(N + 1)|² and the absorption coefficient is 4πω Im N, with ω in cm⁻¹. Where a line is strong enough for its longitudinal frequency to lie well above it compared with the damping, the real part of the permittivity along its polarisation is negative over much of the range between the two, so light of that polarisation is strongly reflected there (a reststrahlen band), with a peak reflectivity that depends on the assumed damping. The permittivity has off-diagonal entries, which mix the polarisations, so these curves from its diagonal are approximate.

| cm⁻¹ | ε xx (real, imaginary) | ε yy (real, imaginary) | ε zz (real, imaginary) | Reflectivity along x, y, z (%) | Mean absorption (cm⁻¹) |
| --- | --- | --- | --- | --- | --- |
| 40 | 6.09, 0.01 | 7.47, 0.03 | 6.99, 0.03 | 17.9 21.5 20.3 | 2.16 |
| 80 | 6.22, 0.02 | 7.83, 0.24 | 7.94, 0.15 | 18.3 22.4 22.7 | 24.6 |
| 120 | 6.58, 0.14 | 14.94, 3.93 | -1.24, 3.90 | 19.3 35.7 36.2 | 1088 |
| 160 | 5.51, 0.14 | 5.60, 0.22 | 5.01, 0.12 | 16.2 16.5 14.6 | 69.0 |
| 200 | 6.36, 0.09 | 4.05, 0.95 | 6.30, 0.18 | 18.7 12.0 18.5 | 242 |
| 240 | 5.83, 0.19 | 6.39, 0.12 | 4.12, 0.45 | 17.2 18.8 11.7 | 176 |
| 280 | 6.64, 0.09 | 7.84, 0.29 | 5.64, 0.09 | 19.4 22.5 16.6 | 102 |
| 320 | 7.34, 0.13 | -0.21, 11.54 | 6.41, 0.13 | 21.2 45.0 18.8 | 3316 |
| 360 | 8.41, 0.26 | 5.39, 0.31 | 7.39, 0.31 | 23.8 15.9 21.4 | 254 |
| 400 | 8.98, 1.91 | 7.51, 0.38 | 8.65, 5.19 | 25.6 21.7 28.9 | 2068 |
| 440 | 14.97, 1.81 | 13.23, 2.51 | 3.32, 1.52 | 34.9 32.9 11.0 | 1811 |
| 480 | -8.87, 64.32 | -4.09, 3.08 | 8.27, 1.39 | 72.3 62.0 23.9 | 17014 |
| 520 | -7.45, 3.57 | 2.69, 0.65 | -9.74, 15.88 | 75.8 6.5 64.6 | 14733 |
| 560 | -1.35, 0.48 | 1.56, 0.94 | 0.14, 0.60 | 71.2 4.1 13.6 | 4753 |
| 600 | 0.61, 0.21 | 3.53, 0.22 | 2.10, 0.19 | 1.8 9.4 3.5 | 646 |
| 640 | 1.60, 0.13 | 4.93, 0.44 | 2.91, 0.10 | 1.4 14.5 6.8 | 478 |
| 680 | 2.23, 0.09 | 0.77, 6.50 | 3.40, 0.08 | 3.9 32.7 8.8 | 4988 |
| 720 | 2.65, 0.09 | 2.39, 0.30 | 3.63, 0.13 | 5.7 4.8 9.7 | 477 |
| 760 | 3.04, 0.08 | 3.21, 0.10 | 3.98, 0.07 | 7.4 8.0 11.0 | 215 |
| 800 | 3.43, 0.10 | 3.58, 0.06 | 4.34, 0.10 | 8.9 9.5 12.3 | 216 |
| 840 | 3.95, 0.17 | 3.83, 0.04 | 4.87, 0.20 | 10.9 10.5 14.2 | 346 |
| 880 | 5.06, 0.60 | 4.03, 0.04 | 6.22, 0.79 | 15.0 11.2 18.5 | 1111 |
| 920 | 2.59, 6.37 | 4.24, 0.06 | 2.31, 8.03 | 28.8 12.0 33.9 | 12396 |
| 960 | 2.04, 0.56 | 4.54, 0.14 | 1.57, 0.56 | 3.9 13.1 2.4 | 1799 |
| 1000 | 3.63, 0.66 | 5.35, 0.69 | 2.63, 0.16 | 10.1 16.0 5.6 | 1555 |
| 1040 | 0.44, 3.23 | 2.45, 1.14 | 3.04, 0.08 | 22.1 7.1 7.4 | 6819 |
| 1080 | 1.65, 0.30 | 3.42, 0.15 | 3.27, 0.04 | 1.9 8.9 8.3 | 760 |
| 1120 | 2.24, 0.11 | 3.72, 0.06 | 3.41, 0.03 | 4.0 10.1 8.9 | 272 |
| 1160 | 2.52, 0.06 | 3.87, 0.03 | 3.52, 0.02 | 5.1 10.6 9.3 | 153 |
| 1200 | 2.69, 0.04 | 3.97, 0.02 | 3.59, 0.02 | 5.9 11.0 9.6 | 103 |
| 1240 | 2.81, 0.03 | 4.03, 0.01 | 3.66, 0.01 | 6.4 11.2 9.8 | 76.6 |
| 1280 | 2.90, 0.02 | 4.08, 0.01 | 3.70, 0.01 | 6.8 11.4 10.0 | 60.5 |
| 1320 | 2.97, 0.02 | 4.12, 0.01 | 3.75, 0.01 | 7.1 11.6 10.2 | 49.8 |
| 1360 | 3.03, 0.01 | 4.16, 0.01 | 3.78, 0.01 | 7.3 11.7 10.3 | 42.2 |
| 1400 | 3.08, 0.01 | 4.19, 0.01 | 3.81, 0.01 | 7.5 11.8 10.4 | 36.6 |
| 1440 | 3.12, 0.01 | 4.21, 0.01 | 3.84, 0.01 | 7.7 11.9 10.5 | 32.3 |
| 1480 | 3.15, 0.01 | 4.23, 0.01 | 3.86, 0.00 | 7.8 12.0 10.6 | 29.0 |
| 1520 | 3.18, 0.01 | 4.25, 0.00 | 3.88, 0.00 | 7.9 12.0 10.7 | 26.3 |
| 1560 | 3.21, 0.01 | 4.27, 0.00 | 3.90, 0.00 | 8.0 12.1 10.7 | 24.1 |
| 1600 | 3.24, 0.01 | 4.28, 0.00 | 3.91, 0.00 | 8.1 12.1 10.8 | 22.4 |
| 1640 | 3.26, 0.00 | 4.30, 0.00 | 3.93, 0.00 | 8.2 12.2 10.8 | 20.9 |
| 1680 | 3.28, 0.00 | 4.31, 0.00 | 3.94, 0.00 | 8.3 12.2 10.9 | 19.7 |
| 1720 | 3.29, 0.00 | 4.32, 0.00 | 3.95, 0.00 | 8.4 12.3 10.9 | 18.7 |
| 1760 | 3.31, 0.00 | 4.33, 0.00 | 3.96, 0.00 | 8.4 12.3 11.0 | 17.9 |
| 1800 | 3.32, 0.00 | 4.34, 0.00 | 3.97, 0.00 | 8.5 12.4 11.0 | 17.3 |
| 1840 | 3.34, 0.00 | 4.35, 0.00 | 3.98, 0.00 | 8.6 12.4 11.0 | 16.8 |
| 1880 | 3.35, 0.00 | 4.36, 0.00 | 3.99, 0.00 | 8.6 12.4 11.1 | 16.4 |
| 1920 | 3.36, 0.00 | 4.37, 0.00 | 4.00, 0.00 | 8.7 12.5 11.1 | 16.1 |
| 1960 | 3.37, 0.00 | 4.38, 0.00 | 4.01, 0.00 | 8.7 12.5 11.1 | 15.9 |
| 2000 | 3.38, 0.00 | 4.39, 0.00 | 4.01, 0.00 | 8.7 12.5 11.2 | 15.9 |
| 2040 | 3.39, 0.00 | 4.40, 0.00 | 4.02, 0.00 | 8.8 12.6 11.2 | 15.9 |
| 2080 | 3.40, 0.00 | 4.41, 0.00 | 4.03, 0.00 | 8.8 12.6 11.2 | 16.0 |
| 2120 | 3.41, 0.00 | 4.41, 0.00 | 4.03, 0.00 | 8.8 12.6 11.2 | 16.2 |
| 2160 | 3.42, 0.00 | 4.42, 0.00 | 4.04, 0.00 | 8.9 12.6 11.3 | 16.6 |
| 2200 | 3.42, 0.00 | 4.43, 0.00 | 4.04, 0.00 | 8.9 12.7 11.3 | 17.0 |
| 2240 | 3.43, 0.00 | 4.44, 0.00 | 4.05, 0.00 | 8.9 12.7 11.3 | 17.5 |
| 2280 | 3.44, 0.00 | 4.45, 0.00 | 4.05, 0.00 | 8.9 12.7 11.3 | 18.2 |
| 2320 | 3.44, 0.00 | 4.45, 0.00 | 4.06, 0.00 | 9.0 12.7 11.3 | 19.0 |
| 2360 | 3.45, 0.00 | 4.46, 0.01 | 4.06, 0.00 | 9.0 12.8 11.3 | 20.0 |
| 2400 | 3.45, 0.00 | 4.47, 0.01 | 4.07, 0.00 | 9.0 12.8 11.4 | 21.1 |
| 2440 | 3.46, 0.00 | 4.48, 0.01 | 4.07, 0.00 | 9.0 12.8 11.4 | 22.5 |
| 2480 | 3.46, 0.00 | 4.49, 0.01 | 4.08, 0.00 | 9.1 12.9 11.4 | 24.0 |
| 2520 | 3.47, 0.00 | 4.50, 0.01 | 4.08, 0.00 | 9.1 12.9 11.4 | 25.9 |
| 2560 | 3.47, 0.00 | 4.51, 0.01 | 4.09, 0.00 | 9.1 12.9 11.4 | 28.0 |
| 2600 | 3.48, 0.00 | 4.52, 0.01 | 4.09, 0.00 | 9.1 13.0 11.4 | 30.5 |
| 2640 | 3.48, 0.00 | 4.53, 0.01 | 4.09, 0.00 | 9.1 13.0 11.5 | 33.5 |
| 2680 | 3.48, 0.00 | 4.54, 0.01 | 4.10, 0.00 | 9.1 13.1 11.5 | 37.1 |
| 2720 | 3.49, 0.00 | 4.56, 0.01 | 4.10, 0.00 | 9.2 13.1 11.5 | 41.3 |
| 2760 | 3.49, 0.00 | 4.57, 0.01 | 4.11, 0.00 | 9.2 13.2 11.5 | 46.3 |
| 2800 | 3.50, 0.00 | 4.59, 0.01 | 4.11, 0.00 | 9.2 13.2 11.5 | 52.5 |
| 2840 | 3.50, 0.00 | 4.61, 0.02 | 4.12, 0.00 | 9.2 13.3 11.5 | 60.1 |
| 2880 | 3.50, 0.00 | 4.63, 0.02 | 4.12, 0.00 | 9.2 13.3 11.6 | 69.4 |
| 2920 | 3.51, 0.00 | 4.65, 0.02 | 4.13, 0.00 | 9.2 13.4 11.6 | 81.3 |
| 2960 | 3.51, 0.00 | 4.68, 0.03 | 4.13, 0.00 | 9.2 13.5 11.6 | 96.5 |
| 3000 | 3.51, 0.00 | 4.72, 0.03 | 4.14, 0.00 | 9.3 13.6 11.6 | 117 |
| 3040 | 3.52, 0.00 | 4.76, 0.04 | 4.15, 0.01 | 9.3 13.8 11.6 | 144 |
| 3080 | 3.52, 0.00 | 4.81, 0.05 | 4.15, 0.01 | 9.3 14.0 11.7 | 181 |
| 3120 | 3.53, 0.00 | 4.87, 0.07 | 4.16, 0.01 | 9.3 14.2 11.7 | 236 |
| 3160 | 3.53, 0.00 | 4.96, 0.09 | 4.17, 0.01 | 9.3 14.5 11.7 | 320 |
| 3200 | 3.54, 0.01 | 5.08, 0.13 | 4.18, 0.01 | 9.4 14.9 11.8 | 458 |
| 3240 | 3.55, 0.01 | 5.25, 0.21 | 4.20, 0.01 | 9.4 15.4 11.8 | 710 |
| 3280 | 3.56, 0.02 | 5.53, 0.38 | 4.21, 0.02 | 9.5 16.3 11.9 | 1240 |
| 3320 | 3.59, 0.04 | 5.97, 0.85 | 4.24, 0.03 | 9.5 17.9 12.0 | 2631 |
| 3360 | 3.60, 0.10 | 6.23, 2.46 | 4.26, 0.05 | 9.6 20.4 12.1 | 7363 |
| 3400 | 3.48, 0.13 | 3.12, 3.34 | 4.25, 0.07 | 9.1 17.4 12.0 | 12886 |
| 3440 | 3.47, 0.05 | 2.64, 1.17 | 4.28, 0.06 | 9.1 7.8 12.1 | 5455 |
| 3480 | 3.49, 0.02 | 3.14, 0.49 | 4.34, 0.07 | 9.2 8.1 12.3 | 2355 |
| 3520 | 3.51, 0.02 | 3.48, 0.27 | 4.42, 0.12 | 9.2 9.2 12.6 | 1556 |
| 3560 | 3.53, 0.03 | 3.69, 0.19 | 4.55, 0.24 | 9.3 10.0 13.1 | 1677 |
| 3600 | 3.55, 0.06 | 3.85, 0.19 | 4.68, 0.64 | 9.4 10.6 13.8 | 3175 |
| 3640 | 3.49, 0.11 | 3.85, 0.26 | 3.95, 1.20 | 9.2 10.6 12.1 | 5988 |
| 3680 | 3.45, 0.05 | 3.83, 0.14 | 3.48, 0.52 | 9.0 10.5 9.4 | 2891 |
| 3720 | 3.47, 0.02 | 3.90, 0.08 | 3.62, 0.21 | 9.1 10.8 9.7 | 1225 |
| 3760 | 3.48, 0.01 | 3.96, 0.05 | 3.74, 0.10 | 9.1 11.0 10.1 | 669 |
| 3800 | 3.49, 0.01 | 4.01, 0.04 | 3.81, 0.06 | 9.2 11.1 10.4 | 430 |
| 3840 | 3.50, 0.00 | 4.05, 0.03 | 3.86, 0.04 | 9.2 11.3 10.6 | 305 |
| 3880 | 3.50, 0.00 | 4.08, 0.02 | 3.90, 0.03 | 9.2 11.4 10.7 | 231 |
| 3920 | 3.51, 0.00 | 4.10, 0.02 | 3.92, 0.02 | 9.2 11.5 10.8 | 182 |
| 3960 | 3.51, 0.00 | 4.12, 0.02 | 3.94, 0.02 | 9.2 11.6 10.9 | 149 |
| 4000 | 3.51, 0.00 | 4.14, 0.01 | 3.96, 0.01 | 9.2 11.6 11.0 | 124 |
| 4040 | 3.51, 0.00 | 4.15, 0.01 | 3.97, 0.01 | 9.3 11.7 11.0 | 106 |
| 4080 | 3.52, 0.00 | 4.17, 0.01 | 3.98, 0.01 | 9.3 11.7 11.0 | 91.7 |
| 4120 | 3.52, 0.00 | 4.18, 0.01 | 3.99, 0.01 | 9.3 11.8 11.1 | 80.3 |
| 4160 | 3.52, 0.00 | 4.19, 0.01 | 4.00, 0.01 | 9.3 11.8 11.1 | 71.1 |
| 4200 | 3.52, 0.00 | 4.20, 0.01 | 4.01, 0.01 | 9.3 11.8 11.1 | 63.5 |

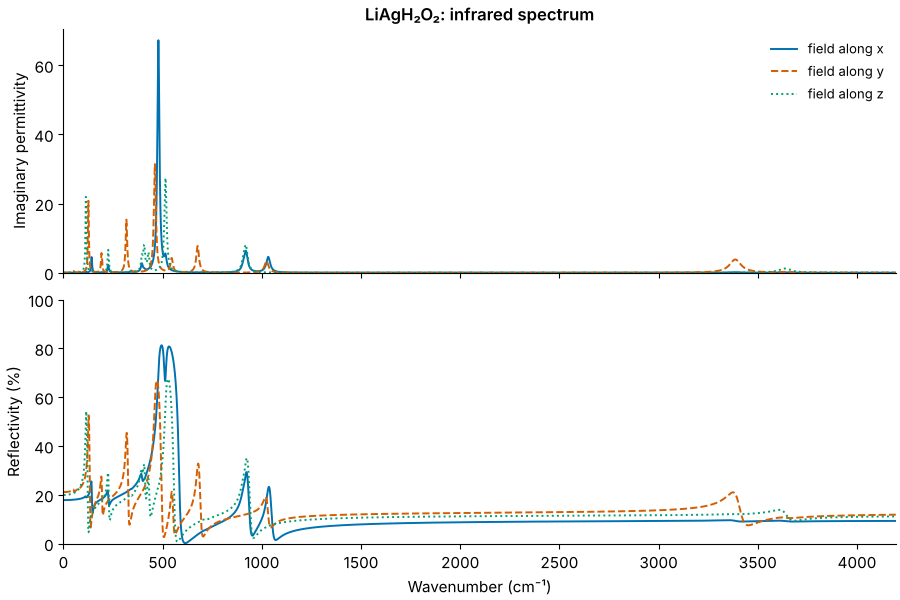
The imaginary permittivity (top) and the reflectivity at normal incidence (bottom) of polymorph S2 of LiAgH2O2, for light polarised along each Cartesian axis. Each line has an assumed width of 3 cm⁻¹ plus 2% of its frequency.

Without damping, the widest bands of negative permittivity are 515–584 cm⁻¹ along x; 461–497 cm⁻¹ along y; 515–559 cm⁻¹ along z.

## Error bars

The whole strength is 3272 ± 437 km/mol per formula unit. Worked out again, it changes by 436.4 with the Born charges raised by the program's estimate of their error. With the field's response in HSE06 instead it is 3224 km/mol per formula unit, which the error bar leaves out.

The error bars are numerical, and rounded up. They leave out the functional's own error, which is usually the larger, and all effects of temperature.

## Limits

Widths are assumed. Overtones, combinations, free carriers and the shifts that a powder's grains cause are left out.
